# Piezoelectricity, polarisation and second harmonics: LiCrGaCuCl6, polymorph F1

The nominal charges in LiCrGaCuCl6 are Li +1, Cr +3, Ga +1, Cu +1 and Cl -1.

The state of this polymorph that was run is F1-1.

## Strained cells

The point group 1 has no inversion centre, so a strain can polarise the crystal. The relaxed cell was strained in each of the six ways, in both senses, with the atoms held at their fractional places. Each cell gave its polarisation as a Berry phase, its stress and its forces, in r²SCAN+rVV10 with a Hubbard U of 2.81 eV on Cr in our DFT code, on a mesh of 6×6×3 k-points. Shears are engineering strains, and a positive stress is a tension. The phases are along the cell's three vectors, in cycles, and only their changes mean anything. For each cell our DFT code printed the axis, the mesh, and the electronic, ionic and total phases, and returned the stress in GPa, as xx, yy, zz, yz, xz and xy, and the forces in eV/Å:

```
strain xx +1%
b1 6×6×3 -0.30086580 101.63797372 101.33710792
b2 6×6×3 0.08578389 98.90286385 98.98864774
b3 6×6×3 -0.79863420 95.81981359 95.02117939
stress 0.9126 0.3493 0.2689 -0.0151 0.0134 -0.0316
Li1 -0.00258 0.00063 0.00713
Li2 0.00089 -0.00035 0.00580
Cl1 -0.02018 -0.01131 0.01372
Cl2 -0.02493 0.03452 0.00406
Cl3 0.01878 0.01180 -0.03321
Cl4 -0.00555 0.01390 0.04960
Cl5 -0.08288 -0.00268 0.01433
Cl6 -0.04995 0.01501 -0.02044
Cl7 0.14617 0.00341 0.04161
Cl8 0.11118 0.02272 -0.03303
Cl9 0.06238 -0.03766 0.00770
Cl10 0.07358 -0.02117 -0.04235
Cl11 -0.03063 -0.03591 0.00961
Cl12 -0.07249 0.01530 -0.01727
Cr1 -0.00361 -0.01195 0.00039
Cr2 -0.00888 0.00814 0.00029
Cu1 0.06660 -0.00382 0.00499
Cu2 -0.04625 -0.00110 -0.01765
Ga1 -0.04317 0.00246 0.10095
Ga2 -0.08848 -0.00196 -0.09622

strain xx -1%
b1 6×6×3 -0.31055320 101.63797372 101.32742052
b2 6×6×3 0.08514987 98.90286385 98.98801372
b3 6×6×3 -0.79854897 95.81981359 95.02126462
stress -0.9793 -0.3630 -0.2883 0.0188 -0.0073 0.0345
Li1 0.00344 -0.00018 -0.00666
Li2 -0.00062 0.00041 -0.00477
Cl1 0.02447 0.00991 -0.01731
Cl2 0.02482 -0.03715 -0.00452
Cl3 -0.02187 -0.01316 0.03673
Cl4 0.00932 -0.01254 -0.05451
Cl5 0.09737 0.00577 -0.01012
Cl6 0.05127 -0.01765 0.01946
Cl7 -0.16218 -0.00366 -0.04967
Cl8 -0.12170 -0.02110 0.03954
Cl9 -0.07140 0.03852 -0.01080
Cl10 -0.07914 0.02041 0.04570
Cl11 0.02988 0.03726 -0.00988
Cl12 0.07169 -0.01710 0.01728
Cr1 0.00299 0.01356 -0.00058
Cr2 0.00991 -0.00885 -0.00223
Cu1 -0.08121 0.00394 -0.00819
Cu2 0.05822 0.00000 0.02130
Ga1 0.05180 -0.00162 -0.10549
Ga2 0.10295 0.00324 0.10472

strain yy +1%
b1 6×6×3 -0.31002809 101.63797372 101.32794563
b2 6×6×3 0.08556780 98.90286385 98.98843165
b3 6×6×3 -0.79816949 95.81981359 95.02164410
stress 0.3478 0.8390 0.2575 -0.0501 -0.0118 -0.0279
Li1 -0.00614 -0.00317 0.00050
Li2 0.00104 -0.00601 0.00337
Cl1 0.02422 -0.04764 0.00347
Cl2 -0.04431 0.10765 0.03664
Cl3 -0.00466 0.02827 -0.03729
Cl4 0.04133 0.03530 0.02640
Cl5 0.02054 -0.02299 0.04757
Cl6 -0.03408 0.04421 -0.03306
Cl7 0.02116 0.00435 -0.00375
Cl8 -0.01118 0.05943 0.00962
Cl9 -0.04066 -0.12622 -0.04158
Cl10 0.01901 -0.02843 -0.00856
Cl11 -0.04149 -0.08753 0.03493
Cl12 -0.09246 0.04420 -0.02747
Cr1 -0.00420 0.01739 -0.00718
Cr2 -0.00247 -0.02020 -0.00812
Cu1 -0.05083 -0.00286 0.00758
Cu2 0.03920 0.01771 -0.01037
Ga1 0.09462 0.00167 0.11059
Ga2 0.07137 -0.01514 -0.10328

strain yy -1%
b1 6×6×3 -0.30138845 101.63797372 101.33658527
b2 6×6×3 0.08533897 98.90286385 98.98820282
b3 6×6×3 -0.79900177 95.81981359 95.02081182
stress -0.3645 -0.8985 -0.2745 0.0560 0.0099 0.0310
Li1 0.00630 0.00334 0.00078
Li2 -0.00128 0.00684 -0.00258
Cl1 -0.02734 0.05098 -0.00389
Cl2 0.04963 -0.11676 -0.04148
Cl3 0.00601 -0.03131 0.04003
Cl4 -0.04622 -0.03678 -0.02800
Cl5 -0.02330 0.02683 -0.04951
Cl6 0.03537 -0.04808 0.03488
Cl7 -0.02185 -0.00462 0.00265
Cl8 0.01362 -0.06256 -0.01001
Cl9 0.04807 0.13620 0.04619
Cl10 -0.01965 0.02828 0.00727
Cl11 0.04573 0.09309 -0.03873
Cl12 0.09817 -0.04735 0.02902
Cr1 0.00346 -0.01713 0.00721
Cr2 0.00306 0.02105 0.00739
Cu1 0.05826 0.00241 -0.00988
Cu2 -0.04475 -0.01864 0.01233
Ga1 -0.10437 -0.00397 -0.11590
Ga2 -0.07891 0.01819 0.11221

strain zz +1%
b1 6×6×3 -0.30535662 101.63797372 101.33261711
b2 6×6×3 0.08565986 98.90286385 98.98852370
b3 6×6×3 -0.79830825 95.81981359 95.02150534
stress 0.2732 0.2600 0.6940 -0.0503 -0.0183 -0.0212
Li1 -0.00648 0.00207 -0.00823
Li2 0.00467 -0.00380 -0.00716
Cl1 -0.01548 -0.00212 -0.00545
Cl2 -0.00480 0.01938 -0.00354
Cl3 0.01911 0.03278 -0.06264
Cl4 -0.01205 -0.02587 0.06483
Cl5 0.01256 -0.02077 0.04595
Cl6 -0.02919 0.02847 -0.03774
Cl7 0.01744 0.00339 -0.00672
Cl8 0.02964 0.01477 0.01896
Cl9 0.00426 -0.01804 0.00077
Cl10 0.03681 -0.00763 -0.03509
Cl11 -0.01306 -0.02280 0.00241
Cl12 -0.02799 0.01169 -0.00035
Cr1 -0.01482 0.00348 0.00877
Cr2 0.00681 -0.01277 0.01061
Cu1 -0.00472 0.00737 -0.00640
Cu2 0.00777 -0.00876 0.01491
Ga1 -0.02675 -0.00667 -0.10989
Ga2 0.01628 0.00583 0.11600

strain zz -1%
b1 6×6×3 -0.30601339 101.63797372 101.33196033
b2 6×6×3 0.08524113 98.90286385 98.98810498
b3 6×6×3 -0.79887245 95.81981359 95.02094114
stress -0.2838 -0.2720 -0.7392 0.0563 0.0170 0.0237
Li1 0.00687 -0.00196 0.00969
Li2 -0.00505 0.00433 0.00856
Cl1 0.01721 0.00013 0.01088
Cl2 0.00547 -0.02164 0.00319
Cl3 -0.01901 -0.03625 0.06438
Cl4 0.01254 0.02994 -0.06701
Cl5 -0.01430 0.02476 -0.04584
Cl6 0.03053 -0.03209 0.03814
Cl7 -0.01862 -0.00352 0.00607
Cl8 -0.03180 -0.01270 -0.02383
Cl9 -0.00205 0.01987 -0.00083
Cl10 -0.03851 0.00646 0.03462
Cl11 0.01375 0.02405 -0.00292
Cl12 0.02688 -0.01382 -0.00058
Cr1 0.01461 -0.00269 -0.00860
Cr2 -0.00670 0.01321 -0.01190
Cu1 0.00436 -0.00753 0.01093
Cu2 -0.00662 0.00768 -0.02212
Ga1 0.02833 0.00721 0.12760
Ga2 -0.01789 -0.00546 -0.13043

strain yz +2%
b1 6×6×3 -0.30545480 101.63797372 101.33251892
b2 6×6×3 0.08618308 98.90286385 98.98904692
b3 6×6×3 -0.79836316 95.81981359 95.02145043
stress -0.0364 -0.1250 -0.1239 0.5115 -0.0443 0.0187
Li1 -0.01849 0.00412 0.00495
Li2 0.00176 0.00247 -0.00809
Cl1 0.01310 0.00070 0.00764
Cl2 -0.05132 0.07541 0.05802
Cl3 0.02783 -0.06288 0.06199
Cl4 -0.05589 0.05032 -0.06897
Cl5 -0.00998 0.09072 -0.04691
Cl6 0.02872 -0.06269 0.07176
Cl7 0.00575 -0.03053 0.00636
Cl8 -0.00771 0.01835 0.00213
Cl9 -0.04138 -0.08318 -0.05948
Cl10 -0.00028 -0.00397 -0.00726
Cl11 0.06897 0.08273 -0.06954
Cl12 0.09333 -0.05039 0.06017
Cr1 -0.01572 -0.00304 0.00371
Cr2 0.01526 -0.00841 -0.02119
Cu1 -0.00042 0.03994 -0.00526
Cu2 -0.02633 -0.04792 0.00924
Ga1 -0.01691 0.13664 -0.01995
Ga2 -0.01026 -0.14839 0.02066

strain yz -2%
b1 6×6×3 -0.30589613 101.63797372 101.33207759
b2 6×6×3 0.08462481 98.90286385 98.98748865
b3 6×6×3 -0.79884293 95.81981359 95.02097066
stress 0.0323 0.0868 0.0891 -0.4933 0.0271 -0.0070
Li1 0.01880 -0.00381 -0.00222
Li2 -0.00229 -0.00079 0.00922
Cl1 -0.01614 -0.00280 -0.00687
Cl2 0.05621 -0.08309 -0.05957
Cl3 -0.01718 0.05147 -0.05451
Cl4 0.04637 -0.03957 0.06161
Cl5 0.00070 -0.08047 0.03496
Cl6 -0.02272 0.05112 -0.06392
Cl7 -0.00640 0.02967 -0.00507
Cl8 0.00783 -0.01581 -0.00329
Cl9 0.04904 0.09122 0.06132
Cl10 0.00417 0.00477 0.00302
Cl11 -0.06350 -0.07659 0.06749
Cl12 -0.08829 0.04345 -0.05884
Cr1 0.01498 0.00357 -0.00224
Cr2 -0.01553 0.00999 0.01871
Cu1 0.00003 -0.03917 0.00540
Cu2 0.02674 0.04469 -0.01085
Ga1 0.00644 -0.13717 0.01773
Ga2 0.00074 0.14933 -0.01211

strain xz +2%
b1 6×6×3 -0.30546134 101.63797372 101.33251238
b2 6×6×3 0.08606807 98.90286385 98.98893192
b3 6×6×3 -0.79880544 95.81981359 95.02100815
stress -0.0057 -0.0207 -0.0560 -0.0279 0.4983 -0.0419
Li1 0.00868 -0.00239 -0.01242
Li2 0.01505 -0.01530 0.00867
Cl1 0.02820 0.02067 -0.02393
Cl2 -0.00695 -0.05494 -0.02142
Cl3 -0.04483 0.01227 0.02455
Cl4 0.08795 -0.03912 -0.03945
Cl5 -0.01749 -0.01949 0.01596
Cl6 -0.01390 0.01866 -0.04009
Cl7 0.09528 0.00415 0.05550
Cl8 -0.11537 -0.01723 0.09319
Cl9 0.03875 -0.04792 -0.01498
Cl10 -0.05921 0.00409 0.08381
Cl11 0.00459 0.06905 -0.03987
Cl12 -0.02448 0.07054 -0.05441
Cr1 -0.00226 0.02909 -0.01907
Cr2 0.00496 -0.02225 -0.00646
Cu1 0.05588 -0.00044 0.01005
Cu2 -0.06435 -0.00306 -0.01457
Ga1 0.13495 -0.00169 -0.04883
Ga2 -0.12545 -0.00471 0.04377

strain xz -2%
b1 6×6×3 -0.30610479 101.63797372 101.33186894
b2 6×6×3 0.08470062 98.90286385 98.98756447
b3 6×6×3 -0.79830978 95.81981359 95.02150381
stress -0.0458 0.0226 0.0146 0.0452 -0.4694 0.0565
Li1 -0.00651 0.00275 0.01341
Li2 -0.01532 0.01642 -0.00647
Cl1 -0.01403 -0.02042 0.01556
Cl2 0.00642 0.05073 0.02292
Cl3 0.03358 -0.01396 -0.01489
Cl4 -0.07557 0.04482 0.02214
Cl5 0.01944 0.03021 -0.01359
Cl6 0.01684 -0.02889 0.04056
Cl7 -0.10474 -0.00454 -0.05793
Cl8 0.10117 0.01937 -0.08782
Cl9 -0.03979 0.05123 0.01621
Cl10 0.03736 -0.01047 -0.07635
Cl11 -0.00465 -0.06575 0.04102
Cl12 0.02309 -0.07484 0.05509
Cr1 0.00415 -0.02802 0.01658
Cr2 -0.00266 0.02153 0.00416
Cu1 -0.05775 0.00062 -0.00868
Cu2 0.06920 0.00095 0.01286
Ga1 -0.12495 0.00305 0.04278
Ga2 0.13474 0.00521 -0.03758

strain xy +2%
b1 6×6×3 -0.31046073 101.63797372 101.32751300
b2 6×6×3 0.07417069 98.90286385 98.97703453
b3 6×6×3 -0.79800163 95.81981359 95.02181196
stress -0.0831 -0.0821 -0.0524 0.0191 -0.0534 0.6112
Li1 -0.00775 -0.00643 -0.00584
Li2 -0.00262 -0.00685 -0.00820
Cl1 -0.04194 0.06707 0.02741
Cl2 0.05825 -0.08382 -0.04013
Cl3 0.02739 -0.03373 0.02018
Cl4 0.02788 0.09574 -0.05077
Cl5 -0.02407 0.03746 -0.01228
Cl6 0.03806 -0.06401 0.03151
Cl7 0.00777 0.02254 0.00455
Cl8 0.03501 -0.03054 -0.01870
Cl9 -0.05961 -0.09089 -0.04192
Cl10 -0.01926 0.02392 -0.00539
Cl11 -0.05116 -0.07252 0.04455
Cl12 0.02644 -0.17536 0.07180
Cr1 -0.02968 0.00896 0.00282
Cr2 0.02695 -0.00982 -0.00825
Cu1 -0.00047 -0.10504 0.01020
Cu2 -0.00043 0.08094 -0.01451
Ga1 -0.00144 0.18972 -0.00961
Ga2 -0.00931 0.15267 0.00258

strain xy -2%
b1 6×6×3 -0.30074920 101.63797372 101.33722453
b2 6×6×3 0.09665010 98.90286385 98.99951395
b3 6×6×3 -0.79917544 95.81981359 95.02063815
stress 0.0490 0.0355 0.0375 -0.0067 0.0445 -0.6072
Li1 0.00766 0.00723 0.00718
Li2 0.00209 0.00762 0.00934
Cl1 0.03841 -0.06127 -0.02579
Cl2 -0.05347 0.07493 0.03529
Cl3 -0.02264 0.02753 -0.01652
Cl4 -0.03642 -0.09767 0.04943
Cl5 0.01888 -0.03156 0.00787
Cl6 -0.03408 0.05872 -0.02784
Cl7 -0.00805 -0.02249 -0.00444
Cl8 -0.03368 0.02694 0.01709
Cl9 0.06627 0.10044 0.04644
Cl10 0.01903 -0.02466 0.00230
Cl11 0.05605 0.07938 -0.04955
Cl12 -0.01790 0.17335 -0.06990
Cr1 0.02916 -0.00793 -0.00235
Cr2 -0.02706 0.00934 0.00752
Cu1 0.00804 0.10563 -0.01410
Cu2 -0.00519 -0.08469 0.01869
Ga1 -0.00890 -0.18950 0.00225
Ga2 0.00178 -0.15133 0.00709
```

A change of one cycle is a polarisation of one electron's charge times that vector over the volume. For the strain xy the phases change by -0.00971, -0.02248, 0.00117 over 4%. Multiplying by the unstrained vectors, dividing by 451.23 Å³ and by the strain, and taking 1 e/Å² as 16.022 C/m² gives 0.003, -0.111, 0.014 C/m² along x, y and z. Here and below a 3×6 matrix has the polarisation along x, y and z as rows and the strains xx, yy, zz, yz, xz and xy as columns. With the atoms held, and averaged over the symmetry, the piezoelectric tensor e in C/m² is:

```
 0.105  -0.101   0.002  -0.003   0.001   0.003
 0.006   0.000   0.003   0.007   0.007  -0.111
-0.002   0.019   0.013   0.006  -0.006   0.014
```

Real atoms don't stay put. The strain's forces on them, Λ, shift them by Φ⁻¹Λ, where Φ is the force constants, and the Born charges turn those shifts into a polarisation. The shifts, in Å for a strain of 1, are the following for one atom of each site, along x, y and z:

| Site | xx | yy | zz | yz | xz | xy |
| --- | --- | --- | --- | --- | --- | --- |
| Li1 | -0.64 -0.89 0.21 | -0.08 -0.18 -0.14 | -0.27 0.18 -0.50 | -0.64 -1.18 0.29 | -0.88 -0.09 -0.32 | -0.12 -0.08 -0.36 |
| Li2 | 0.06 -0.01 0.15 | 0.12 -1.05 -0.09 | 0.43 0.01 -0.57 | 0.03 -1.37 -0.05 | -0.53 -0.52 0.57 | 0.51 0.29 -0.32 |
| Cl1 | -1.20 -0.16 0.09 | 0.58 -0.25 0.09 | -0.07 -0.32 0.18 | -0.36 1.50 0.13 | 1.38 0.20 -0.29 | -0.07 0.47 0.25 |
| Cl2 | -0.34 0.39 -0.31 | -0.28 1.20 -0.34 | 0.06 0.84 -0.39 | -0.09 -2.05 1.50 | -1.96 -0.08 -0.57 | 0.78 0.08 -0.14 |
| Cl3 | 0.49 -0.17 -1.01 | 0.02 0.49 -1.09 | 0.76 0.62 -0.92 | 0.05 -0.22 0.23 | -0.40 0.14 0.12 | 0.55 -0.11 -0.04 |
| Cl4 | 0.01 1.36 0.58 | 1.05 0.91 0.38 | 0.08 -0.13 0.90 | -0.30 1.53 -0.29 | 1.73 -0.24 0.02 | -0.15 0.50 -0.07 |
| Cl5 | -0.88 -0.03 0.56 | -0.04 -0.32 0.98 | 0.03 -0.42 1.08 | -0.25 1.98 -0.05 | 1.68 -0.18 0.05 | -0.42 0.72 0.01 |
| Cl6 | -1.45 0.37 -0.27 | -0.79 1.03 -0.31 | 0.10 0.76 -0.44 | -0.30 -0.46 0.41 | -0.21 -0.06 -0.27 | 0.90 -0.62 -0.08 |
| Cl7 | 1.72 -0.06 -0.42 | 0.69 0.10 -0.65 | 0.68 0.33 -0.93 | 0.03 -2.35 0.28 | -1.60 0.14 1.57 | 0.57 0.63 -0.18 |
| Cl8 | 1.80 0.91 0.79 | -0.39 1.25 0.28 | 0.26 0.16 0.97 | 0.49 1.20 -0.09 | 0.39 0.02 1.69 | -0.36 -0.53 -0.37 |
| Cl9 | 0.89 -0.56 0.14 | -0.41 -2.07 0.89 | -0.17 -0.98 -0.21 | 0.68 0.94 -3.05 | 0.75 -0.20 -1.26 | -1.02 -0.97 0.97 |
| Cl10 | 2.02 -0.97 -0.12 | 0.63 -0.81 0.01 | 0.89 0.12 -0.30 | -0.09 -0.49 -0.12 | -0.18 0.05 0.59 | -0.10 0.52 0.07 |
| Cl11 | -0.30 -0.73 -1.10 | -0.27 -1.05 -0.48 | -0.12 -0.33 -0.31 | 0.17 -1.99 -1.33 | -1.86 0.34 -0.68 | 0.28 0.17 0.61 |
| Cl12 | -1.47 -0.39 -0.28 | -1.61 0.11 0.42 | -1.74 -0.37 -0.25 | 0.83 1.18 2.50 | 0.32 0.01 -1.69 | -0.50 -1.38 0.16 |
| Cr1 | 0.21 -0.42 -0.52 | 0.44 0.27 -0.08 | 0.29 0.12 0.24 | -0.15 0.63 -0.14 | 0.61 -0.07 0.06 | -0.26 0.34 -0.03 |
| Cr2 | -0.45 0.59 -0.24 | 0.05 0.00 -0.74 | 0.32 0.03 -0.11 | -0.25 0.57 0.08 | 0.62 -0.07 0.04 | 0.44 0.02 0.00 |
| Cu1 | 0.90 1.05 2.23 | -0.53 0.68 1.57 | 0.25 -0.35 -1.53 | -0.27 1.99 -0.24 | 2.00 0.07 1.01 | -0.29 -0.94 -0.61 |
| Cu2 | -0.83 -0.64 -0.61 | 0.33 0.09 -0.82 | -0.95 -0.29 3.35 | -0.24 0.41 -0.01 | -0.22 0.35 -0.28 | -1.00 0.29 0.07 |
| Ga1 | -0.24 0.23 0.24 | -0.18 -0.37 0.31 | -0.89 -0.28 -0.75 | 0.58 0.40 -0.13 | 0.21 0.03 -0.39 | -0.14 -0.12 0.07 |
| Ga2 | -0.28 0.11 -0.12 | 0.67 -0.04 -0.17 | 0.05 0.30 0.50 | 0.07 -2.21 0.08 | -1.85 0.16 0.04 | 0.42 0.72 -0.02 |

They add this to e, in C/m²:

```
-0.194   0.120  -0.044  -0.036   0.001  -0.025
-0.016  -0.073  -0.018  -0.062  -0.041   0.129
 0.093  -0.014   0.032  -0.018   0.005  -0.093
```

So the whole tensor is:

```
-0.089   0.019  -0.041  -0.039   0.002  -0.022
-0.010  -0.073  -0.015  -0.055  -0.034   0.017
 0.091   0.005   0.045  -0.013   0.000  -0.079
```

Its largest entry has a size of 0.09 ± 0.01 C/m². None of the tests changes it in these digits.

The same shifts lower the elastic constants by ΛᵀΦ⁻¹Λ/V, from a mean of 84.4 GPa for C₁₁, C₂₂ and C₃₃ with the atoms held to 45.2. At zero field, in GPa, they are:

```
45.7  19.1  15.2   0.7   1.3  -2.2
19.1  42.9  15.6  -0.5  -1.2  -0.4
15.2  15.6  47.0  -0.1  -1.4   0.6
 0.7  -0.5  -0.1   7.4   0.9  -0.4
 1.3  -1.2  -1.4   0.9   7.6   0.2
-2.2  -0.4   0.6  -0.4   0.2  15.1
```

The response to a stress is d = e C⁻¹, in pC/N:

```
-2.55   1.74  -0.57  -5.24   1.52  -1.94
 1.04  -2.32  -0.05  -7.08  -4.25   1.07
 1.99  -1.11   0.74  -2.30   0.01  -5.10
```

Over all directions, the largest longitudinal coefficient, the charge on two faces for a force across them, is 5.6 ± 0.1 pC/N, along (-0.29, -0.78, -0.56). Worked out again, it changes by 0.05 with every frequency raised by 0.17%, as the tests moved the first frozen mode, with its noise added in quadrature; by 0.01 with the field's response from the other k-mesh. In quadrature those give 0.05. The strained cells' mesh, cutoff and step weren't tested, and aren't in these error bars. In Kelvin's form, which doubles the shear constants, the lowest eigenvalue of the elastic constants is 12.9 GPa.

The log of the vibrations tells of the spins and the U.

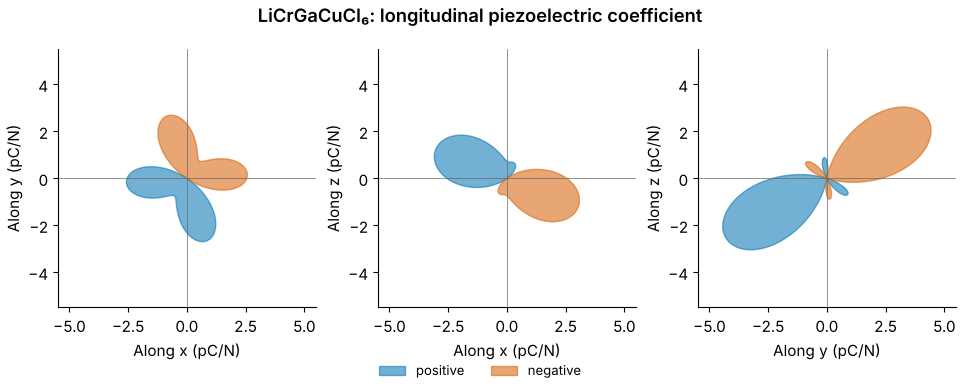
The longitudinal piezoelectric coefficient of polymorph F1 of LiCrGaCuCl6 in the three Cartesian planes. The distance from the centre is its size along that direction, and the colour its sign. A plane that looks empty has almost none.

## Polarisation

The point group 1 is polar. A polarisation has a meaning only against a non-polar reference, and the nearest centrosymmetric arrangement that was found in this cell needs an atom to move by 3.21 Å, so none is given.

## Second harmonics

The second-harmonic coefficients weren't calculated in these runs, since third-order perturbation theory was used only without spin.

The error bars are numerical, and rounded up. They leave out the functional's own error, which is usually the larger, and all effects of temperature.

These are this log's own runs. The modes and the unstrained crystal's tensors are from those of the earlier logs, whose wall times name their builds.

```
Our DFT code, r²SCAN+rVV10+U with spin, the stress and forces of a strained cell: 20 atoms (P1 at rest), 6×6×3 k-points, 500 eV, 34 s (median of 12 runs) on one NVIDIA H100 GPU
```

## Limits

All values are at 0 K, for a single domain.
